# The search for the structures of SrCoCu3O4

The nominal charges in SrCoCu3O4 are Sr +2, Co +3, Cu +1 and O -2. A search relaxed 33054 starts, in cells of up to 54 atoms, and found 3305 distinct states, numbered from the lowest. These energies come from a learned interatomic potential, not from DFT, and are for static structures at zero pressure. They are in meV per atom above the lowest state. A structure is given by its space group, its conventional cell in Å and degrees, and one atom of each site, with its Wyckoff position and fractional coordinates. Wave vectors and meshes refer to the primitive cell that was calculated, which isn't always the one printed. An atom's neighbours are those within 1.2 times the distance of its nearest, with each distance scaled by the two atoms' covalent radii, and any within the sum of those radii.

## The course of the search

Of the states, 2 lie within 5 meV/atom of the lowest, 25 within 10, 235 within 25, 1041 within 50 and 2606 within 100. After the first search, 3 more lineages each began from starts of their own, and then all were merged. Before the merger the first search ended at +6.3 meV/atom, and the others at 0.0, 0.0 and +15.0. Of the single starts from known types or random cells, 2 relaxed straight to the lowest state, or were merged with one that did; a search can also get there by changing other states. Within 50 meV/atom of it, starts reached 1034 states, 688 of them only once and 92 twice. By the Chao1 estimate about 2541 more in that range were missed.

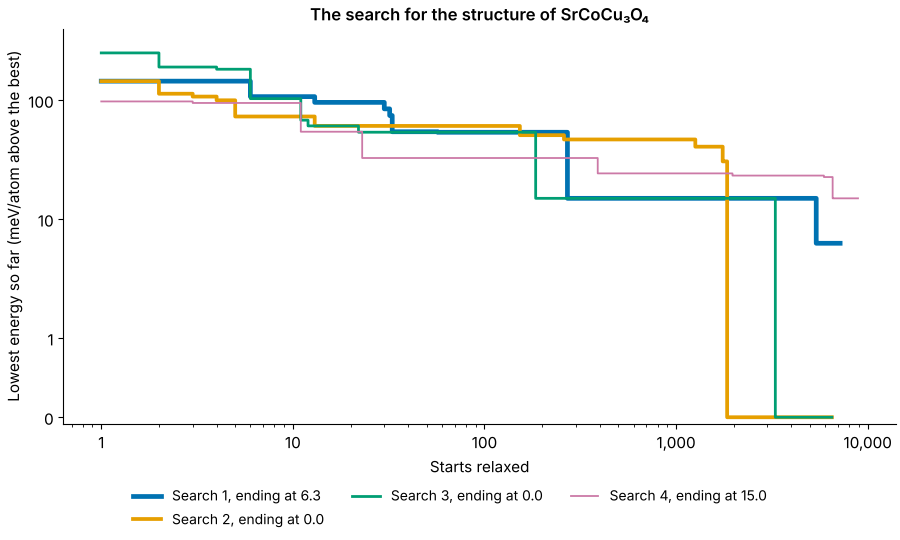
The lowest energy against the number of starts in 4 independent searches, which ended at 6.3, 0.0, 0.0 and 15.0 meV/atom above the lowest state. They were then merged, and 3,960 more starts, not shown, found nothing lower. The energy axis is linear up to 1 meV/atom and logarithmic above.

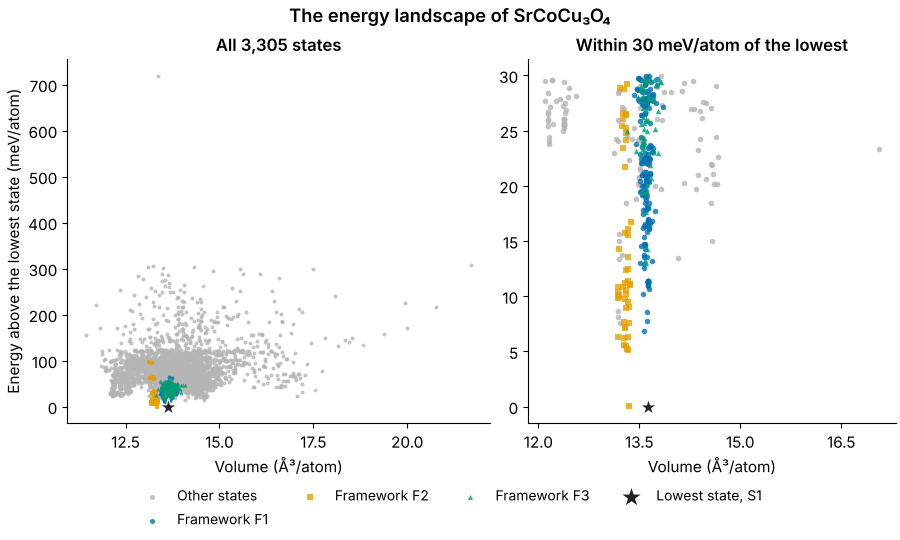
The energy and volume of the 3,305 states that the search relaxed fully, of which 400 lie within 30 meV/atom of the lowest. The lowest, S1, has space group C2/c and 13.62 Å³/atom. Only the lower starts were followed to the end, so high states are under-counted. A framework's colour marks any state that loosely matches its geometry, in a cell of any size.

## The low-lying structures

S1, with 18 atoms in the cell that was calculated:
C2/c; a 7.992, b 8.209, c 7.482, α 90.0, β 92.4, γ 90.0
Sr 4e 0.500 0.970 0.250
Co 4e 0.500 0.349 0.250
Cu 8f 0.610 0.619 0.429
Cu 4c 0.250 0.750 0.500
O 8f 0.213 0.938 0.340
O 8f 0.494 0.792 0.528
Sr has 6 O at 2.43–2.56 Å; Co has 4 O at 1.95–2.02 Å; Cu has 2 or 4 O at 1.84–1.98 Å.
Volume 13.62 Å³/atom. Energy 0.0 meV/atom.
By those neighbours, the Sr polyhedra share edges with one another and form chains; no two Co share an anion; the Cu polyhedra share corners with one another and form chains. All the bonds between cations and anions together form a three-dimensional network.

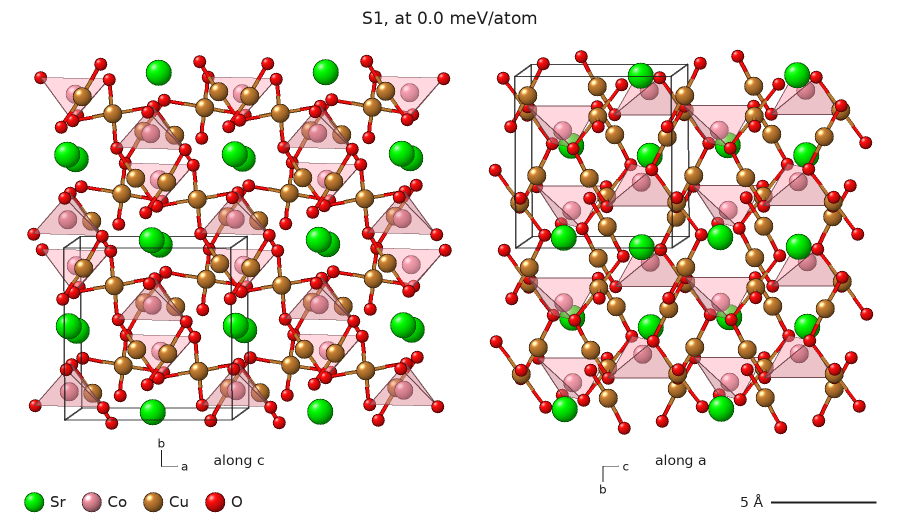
S1, at 0.0 meV/atom, seen along c (left) and along a (right), with its conventional cell outlined. Polyhedra are drawn round Co, and the bonds of Sr are left out.

S2, with 36 atoms in the cell that was calculated:
P21/m; a 8.783, b 4.070, c 14.118, α 90.0, β 107.9, γ 90.0
Sr 2e 0.217 0.250 0.319
Sr 2e 0.862 0.750 0.205
Co 2e 0.463 0.250 0.063
Co 2e 0.787 0.250 0.045
Cu 2e 0.549 0.750 0.390
Cu 2e 0.114 0.250 0.071
Cu 2e 0.913 0.750 0.436
Cu 2e 0.621 0.250 0.277
Cu 2e 0.395 0.750 0.178
Cu 2e 0.239 0.750 0.495
O 2e 0.680 0.250 0.164
O 2e 0.349 0.750 0.294
O 2e 0.434 0.750 0.056
O 2e 0.567 0.250 0.395
O 2e 0.066 0.750 0.374
O 2e 0.998 0.250 0.158
O 2e 0.749 0.750 0.495
O 2e 0.777 0.750 0.020
Sr has 6 O at 2.42–2.67 Å; Co has 5 O at 2.00–2.16 Å; Cu has 2 or 4 O at 1.80–2.04 Å.
Volume 13.34 Å³/atom. Energy +0.1 meV/atom.
By those neighbours, the Sr polyhedra share edges with one another and form chains; the Co polyhedra share corners and edges with one another and form chains; the Cu polyhedra share corners and edges with one another and form isolated groups and chains. All the bonds between cations and anions together form a three-dimensional network.

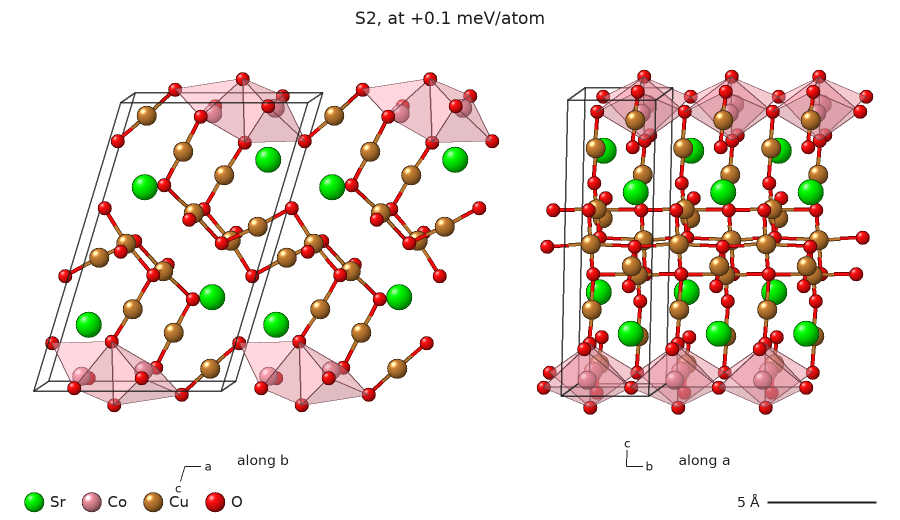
S2, at +0.1 meV/atom, seen along b (left) and along a (right), with its conventional cell outlined. Polyhedra are drawn round Co, and the bonds of Sr are left out.

S3, with 36 atoms in the cell that was calculated:
Pm; a 8.813, b 4.067, c 14.071, α 90.0, β 107.9, γ 90.0
Sr 1b 0.636 0.500 0.783
Sr 1a 0.878 0.000 0.668
Sr 1b 0.096 0.500 0.300
Sr 1a 0.337 0.000 0.187
Co 1a 0.396 0.000 0.913
Co 1b 0.593 0.500 0.044
Co 1a 0.827 0.000 0.374
Co 1b 0.255 0.500 0.025
Cu 1b 0.132 0.500 0.589
Cu 1b 0.456 0.500 0.549
Cu 1a 0.038 0.000 0.915
Cu 1b 0.204 0.500 0.803
Cu 1a 0.315 0.000 0.695
Cu 1a 0.753 0.000 0.949
Cu 1b 0.725 0.500 0.492
Cu 1b 0.956 0.500 0.054
Cu 1a 0.508 0.000 0.421
Cu 1b 0.643 0.500 0.260
Cu 1a 0.777 0.000 0.161
Cu 1a 0.236 0.000 0.475
O 1b 0.035 0.500 0.690
O 1a 0.490 0.000 0.804
O 1a 0.139 0.000 0.580
O 1b 0.374 0.500 0.922
O 1a 0.832 0.000 0.835
O 1b 0.671 0.500 0.614
O 1a 0.243 0.000 0.001
O 1b 0.753 0.500 0.966
O 1b 0.477 0.500 0.145
O 1a 0.937 0.000 0.278
O 1a 0.621 0.000 0.037
O 1b 0.808 0.500 0.380
O 1a 0.295 0.000 0.355
O 1b 0.158 0.500 0.140
O 1a 0.728 0.000 0.482
O 1b 0.236 0.500 0.487
Sr has 6 O at 2.42–2.68 Å; Co has 4 or 5 O at 1.88–2.21 Å; Cu has 2 or 4 O at 1.81–2.05 Å.
Volume 13.34 Å³/atom. Energy +5.1 meV/atom.
By those neighbours, the Sr polyhedra share edges with one another and form chains; the Co polyhedra share corners and edges with one another and form chains; the Cu polyhedra share corners and edges with one another and form chains. All the bonds between cations and anions together form a three-dimensional network.

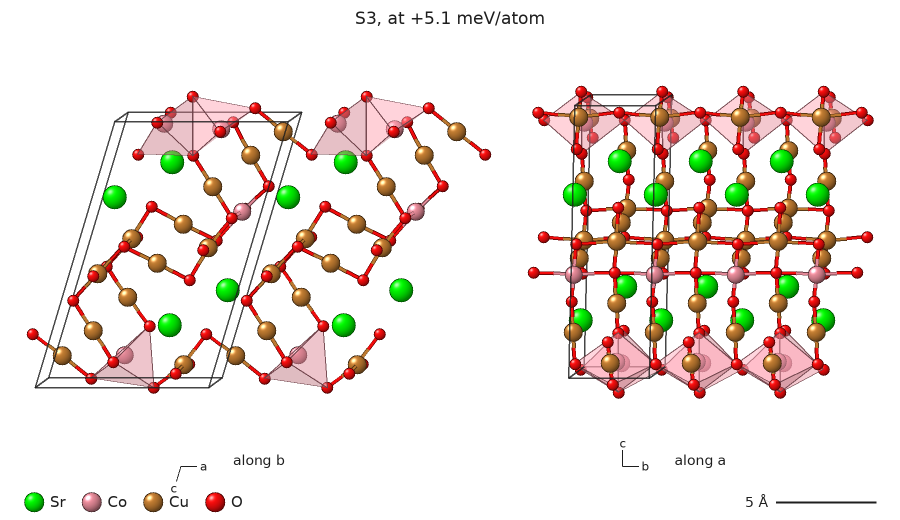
S3, at +5.1 meV/atom, seen along b (left) and along a (right), with its conventional cell outlined. Polyhedra are drawn round Co where four to nine neighbours enclose it, and the bonds of Sr are left out.

S4, with 36 atoms in the cell that was calculated:
Pm; a 8.804, b 4.068, c 14.067, α 90.0, β 107.8, γ 90.0
Sr 1a 0.603 0.000 0.798
Sr 1b 0.841 0.500 0.683
Sr 1a 0.140 0.000 0.278
Sr 1b 0.386 0.500 0.166
Co 1a 0.081 0.000 0.552
Co 1b 0.346 0.500 0.875
Co 1b 0.884 0.500 0.421
Co 1b 0.222 0.500 0.440
Cu 1a 0.439 0.000 0.551
Cu 1b 0.020 0.500 0.918
Cu 1a 0.162 0.000 0.771
Cu 1b 0.275 0.500 0.662
Cu 1b 0.750 0.500 0.975
Cu 1a 0.724 0.000 0.516
Cu 1a 0.649 0.000 0.089
Cu 1a 0.968 0.000 0.046
Cu 1b 0.522 0.500 0.412
Cu 1a 0.701 0.000 0.305
Cu 1b 0.830 0.500 0.205
Cu 1a 0.241 0.000 0.991
O 1a 0.988 0.000 0.662
O 1b 0.445 0.500 0.774
O 1b 0.103 0.500 0.544
O 1a 0.338 0.000 0.886
O 1b 0.805 0.500 0.853
O 1a 0.646 0.000 0.631
O 1b 0.240 0.500 0.980
O 1a 0.748 0.000 0.986
O 1a 0.544 0.000 0.187
O 1b 0.999 0.500 0.320
O 1b 0.664 0.500 0.085
O 1a 0.856 0.000 0.429
O 1b 0.320 0.500 0.326
O 1a 0.182 0.000 0.112
O 1b 0.724 0.500 0.501
O 1a 0.234 0.000 0.464
Sr has 6 O at 2.43–2.67 Å; Co has 4 or 5 O at 1.88–2.20 Å; Cu has 2 or 4 O at 1.80–2.05 Å.
Volume 13.32 Å³/atom. Energy +5.2 meV/atom.
By those neighbours, the Sr polyhedra share edges with one another and form chains; the Co polyhedra share corners and edges with one another and form chains; the Cu polyhedra share corners and edges with one another and form isolated groups and chains. All the bonds between cations and anions together form a three-dimensional network.

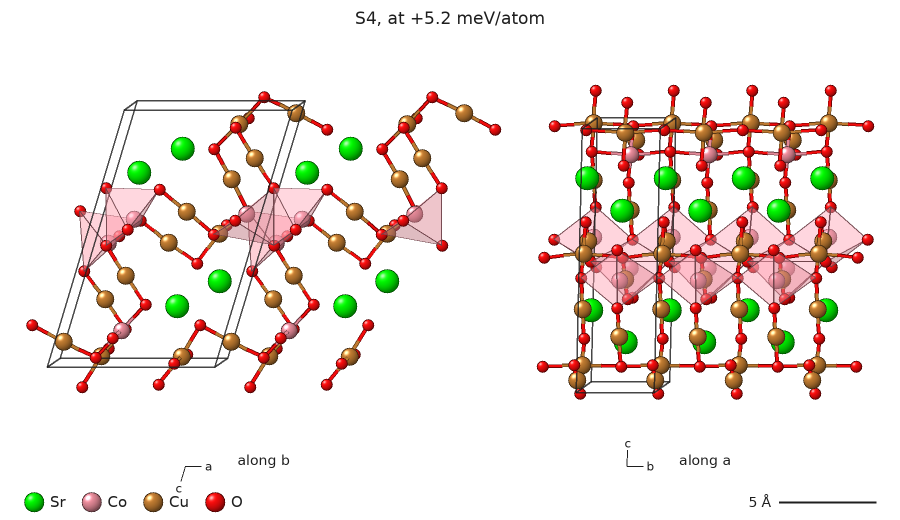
S4, at +5.2 meV/atom, seen along b (left) and along a (right), with its conventional cell outlined. Polyhedra are drawn round Co where four to nine neighbours enclose it, and the bonds of Sr are left out.

S5, with 54 atoms in the cell that was calculated:
Pm; a 8.836, b 4.062, c 20.149, α 90.0, β 96.9, γ 90.0
Sr 1a 0.328 0.000 0.144
Sr 1b 0.033 0.500 0.214
Sr 1a 0.614 0.000 0.483
Sr 1b 0.335 0.500 0.559
Sr 1a 0.009 0.000 0.801
Sr 1b 0.731 0.500 0.879
Co 1a 0.755 0.000 0.297
Co 1b 0.594 0.500 0.065
Co 1b 0.237 0.500 0.027
Co 1b 0.910 0.500 0.387
Co 1b 0.583 0.500 0.374
Co 1a 0.759 0.000 0.989
Cu 1a 0.398 0.000 0.304
Cu 1b 0.954 0.500 0.055
Cu 1a 0.751 0.000 0.145
Cu 1b 0.609 0.500 0.220
Cu 1a 0.102 0.000 0.326
Cu 1a 0.050 0.000 0.607
Cu 1a 0.717 0.000 0.638
Cu 1b 0.273 0.500 0.395
Cu 1a 0.060 0.000 0.465
Cu 1b 0.902 0.500 0.531
Cu 1a 0.431 0.000 0.677
Cu 1a 0.427 0.000 0.967
Cu 1b 0.295 0.500 0.753
Cu 1a 0.072 0.000 0.963
Cu 1b 0.628 0.500 0.723
Cu 1a 0.443 0.000 0.829
Cu 1b 0.291 0.500 0.894
Cu 1b 0.914 0.500 0.683
O 1a 0.878 0.000 0.222
O 1b 0.481 0.500 0.142
O 1b 0.731 0.500 0.303
O 1a 0.627 0.000 0.064
O 1b 0.140 0.500 0.107
O 1a 0.216 0.000 0.251
O 1b 0.770 0.500 0.002
O 1a 0.255 0.000 0.018
O 1a 0.185 0.000 0.543
O 1b 0.766 0.500 0.455
O 1b 0.034 0.500 0.610
O 1a 0.940 0.000 0.382
O 1b 0.450 0.500 0.451
O 1a 0.522 0.000 0.595
O 1b 0.097 0.500 0.336
O 1a 0.580 0.000 0.358
O 1a 0.577 0.000 0.906
O 1b 0.160 0.500 0.818
O 1b 0.417 0.500 0.976
O 1a 0.311 0.000 0.750
O 1b 0.823 0.500 0.765
O 1a 0.892 0.000 0.909
O 1b 0.426 0.500 0.684
O 1a 0.919 0.000 0.676
Sr has 6 O at 2.43–2.68 Å; Co has 4 or 5 O at 1.92–2.23 Å; Cu has 2 or 4 O at 1.81–2.04 Å.
Volume 13.30 Å³/atom. Energy +5.5 meV/atom.
By those neighbours, the Sr polyhedra share edges with one another and form chains; the Co polyhedra share corners and edges with one another and form chains; the Cu polyhedra share corners and edges with one another and form isolated groups and chains. All the bonds between cations and anions together form a three-dimensional network.

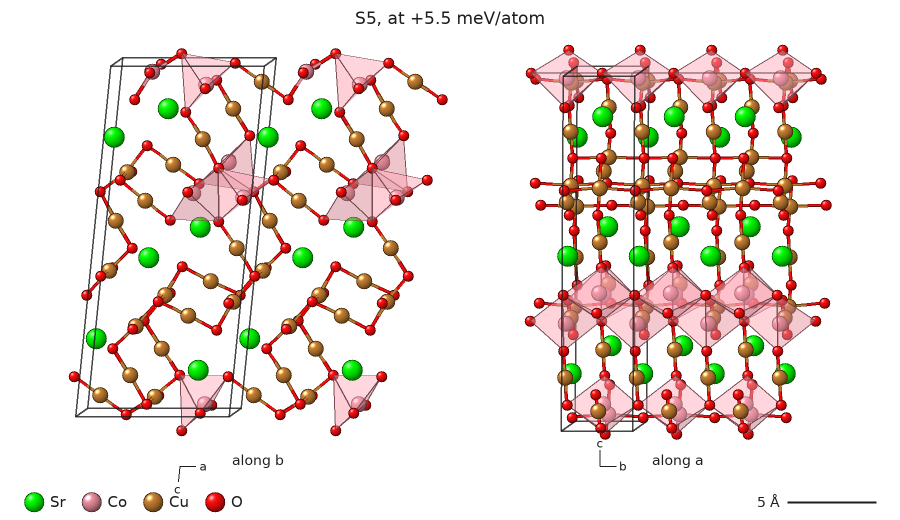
S5, at +5.5 meV/atom, seen along b (left) and along a (right), with its conventional cell outlined. Polyhedra are drawn round Co where four to nine neighbours enclose it, and the bonds of Sr are left out.

S6, with 54 atoms in the cell that was calculated:
Pm; a 8.848, b 4.063, c 20.075, α 90.0, β 96.7, γ 90.0
Sr 1b 0.318 0.500 0.147
Sr 1a 0.020 0.000 0.215
Sr 1b 0.621 0.500 0.479
Sr 1a 0.345 0.000 0.556
Sr 1b 0.020 0.500 0.801
Sr 1a 0.738 0.000 0.877
Co 1b 0.746 0.500 0.297
Co 1a 0.595 0.000 0.064
Co 1a 0.238 0.000 0.030
Co 1a 0.895 0.000 0.392
Co 1b 0.443 0.500 0.973
Co 1b 0.766 0.500 0.986
Cu 1b 0.382 0.500 0.305
Cu 1a 0.953 0.000 0.056
Cu 1b 0.737 0.500 0.142
Cu 1a 0.599 0.000 0.220
Cu 1b 0.087 0.500 0.328
Cu 1b 0.068 0.500 0.608
Cu 1b 0.730 0.500 0.636
Cu 1a 0.263 0.000 0.392
Cu 1b 0.060 0.500 0.465
Cu 1a 0.917 0.000 0.538
Cu 1a 0.561 0.000 0.366
Cu 1b 0.443 0.500 0.675
Cu 1a 0.305 0.000 0.751
Cu 1b 0.076 0.500 0.964
Cu 1a 0.639 0.000 0.721
Cu 1b 0.451 0.500 0.828
Cu 1a 0.297 0.000 0.895
Cu 1a 0.928 0.000 0.684
O 1b 0.862 0.500 0.221
O 1a 0.475 0.000 0.141
O 1a 0.716 0.000 0.305
O 1b 0.619 0.500 0.058
O 1a 0.135 0.000 0.109
O 1b 0.200 0.500 0.252
O 1a 0.771 0.000 0.002
O 1b 0.253 0.500 0.022
O 1b 0.196 0.500 0.540
O 1a 0.774 0.000 0.466
O 1a 0.058 0.000 0.614
O 1b 0.926 0.500 0.385
O 1a 0.447 0.000 0.444
O 1b 0.534 0.500 0.593
O 1a 0.080 0.000 0.338
O 1b 0.568 0.500 0.356
O 1b 0.586 0.500 0.904
O 1a 0.172 0.000 0.817
O 1a 0.417 0.000 0.978
O 1b 0.321 0.500 0.748
O 1a 0.833 0.000 0.764
O 1b 0.900 0.500 0.909
O 1a 0.438 0.000 0.682
O 1b 0.931 0.500 0.676
Sr has 6 or 7 O at 2.43–2.91 Å (uncounted ones from 2.98); Co has 4 or 5 O at 1.93–2.23 Å; Cu has 2 or 4 O at 1.81–2.04 Å.
Volume 13.28 Å³/atom. Energy +5.6 meV/atom.
By those neighbours, the Sr polyhedra share edges with one another and form chains; the Co polyhedra share corners and edges with one another and form chains; the Cu polyhedra share corners and edges with one another and form isolated groups and chains. All the bonds between cations and anions together form a three-dimensional network.

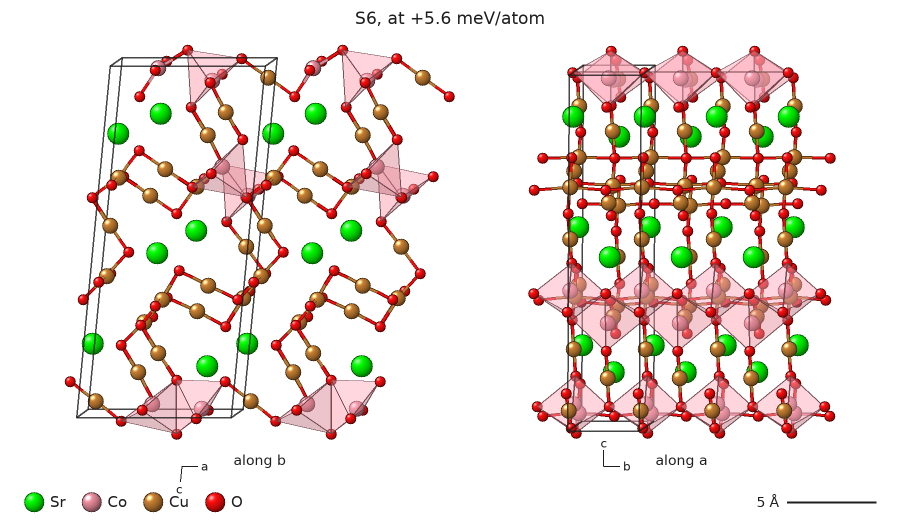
S6, at +5.6 meV/atom, seen along b (left) and along a (right), with its conventional cell outlined. Polyhedra are drawn round Co where four to nine neighbours enclose it, and the bonds of Sr are left out.

S7, with 54 atoms in the cell that was calculated:
Pm; a 8.837, b 4.069, c 20.081, α 90.0, β 96.7, γ 90.0
Sr 1a 0.279 0.000 0.145
Sr 1b 0.002 0.500 0.222
Sr 1a 0.679 0.000 0.469
Sr 1b 0.399 0.500 0.544
Sr 1a 0.976 0.000 0.814
Sr 1b 0.679 0.500 0.880
Co 1b 0.553 0.500 0.058
Co 1a 0.110 0.000 0.344
Co 1a 0.103 0.000 0.639
Co 1a 0.428 0.000 0.654
Co 1a 0.403 0.000 0.964
Co 1b 0.255 0.500 0.731
Cu 1a 0.727 0.000 0.275
Cu 1a 0.390 0.000 0.302
Cu 1b 0.920 0.500 0.058
Cu 1a 0.718 0.000 0.131
Cu 1b 0.576 0.500 0.204
Cu 1b 0.217 0.500 0.032
Cu 1b 0.963 0.500 0.419
Cu 1a 0.739 0.000 0.633
Cu 1b 0.300 0.500 0.389
Cu 1a 0.109 0.000 0.495
Cu 1b 0.954 0.500 0.562
Cu 1b 0.589 0.500 0.351
Cu 1a 0.038 0.000 0.971
Cu 1b 0.614 0.500 0.722
Cu 1a 0.396 0.000 0.809
Cu 1b 0.258 0.500 0.886
Cu 1b 0.911 0.500 0.700
Cu 1a 0.742 0.000 0.994
O 1a 0.854 0.000 0.206
O 1b 0.432 0.500 0.133
O 1b 0.718 0.500 0.281
O 1a 0.582 0.000 0.051
O 1b 0.104 0.500 0.110
O 1a 0.194 0.000 0.259
O 1b 0.737 0.500 0.004
O 1a 0.225 0.000 0.022
O 1a 0.246 0.000 0.571
O 1b 0.829 0.500 0.484
O 1b 0.074 0.500 0.645
O 1a 0.976 0.000 0.416
O 1b 0.494 0.500 0.432
O 1a 0.563 0.000 0.577
O 1b 0.098 0.500 0.350
O 1a 0.591 0.000 0.343
O 1a 0.520 0.000 0.888
O 1b 0.135 0.500 0.807
O 1b 0.373 0.500 0.971
O 1a 0.279 0.000 0.724
O 1b 0.795 0.500 0.775
O 1a 0.856 0.000 0.918
O 1b 0.431 0.500 0.669
O 1a 0.916 0.000 0.691
Sr has 6 or 7 O at 2.42–2.89 Å (uncounted ones from 2.95); Co has 4 or 5 O at 1.93–2.23 Å; Cu has 2 or 4 O at 1.80–2.05 Å.
Volume 13.28 Å³/atom. Energy +6.2 meV/atom.
By those neighbours, the Sr polyhedra share edges with one another and form chains; the Co polyhedra share corners and edges with one another and form chains; the Cu polyhedra share corners and edges with one another and form isolated groups and chains. All the bonds between cations and anions together form a three-dimensional network.

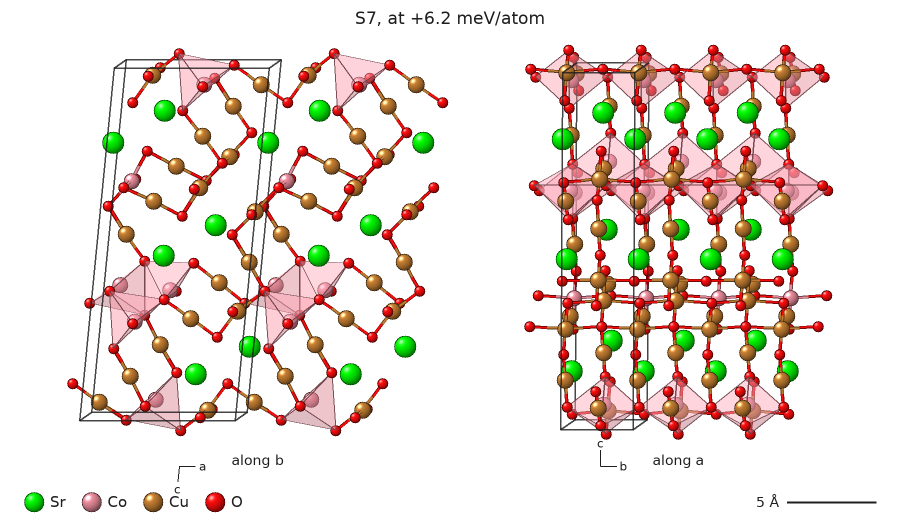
S7, at +6.2 meV/atom, seen along b (left) and along a (right), with its conventional cell outlined. Polyhedra are drawn round Co where four to nine neighbours enclose it, and the bonds of Sr are left out.

S8, with 18 atoms in the cell that was calculated:
P21/m; a 6.822, b 4.062, c 8.935, α 90.0, β 106.7, γ 90.0
Sr 2e 0.601 0.750 0.178
Co 2e 0.149 0.750 0.473
Cu 2e 0.124 0.750 0.096
Cu 2e 0.616 0.750 0.603
Cu 2e 0.952 0.250 0.226
O 2e 0.381 0.750 0.660
O 2e 0.128 0.250 0.438
O 2e 0.721 0.250 0.040
O 2e 0.022 0.250 0.760
Sr has 6 O at 2.47–2.63 Å; Co has 5 O at 1.94–2.24 Å; Cu has 2 or 4 O at 1.82–2.04 Å.
Volume 13.18 Å³/atom. Energy +6.3 meV/atom.
By those neighbours, the Sr polyhedra share edges with one another and form chains; the Co polyhedra share corners and edges with one another and form chains; the Cu polyhedra share corners with one another and form chains. All the bonds between cations and anions together form a three-dimensional network.

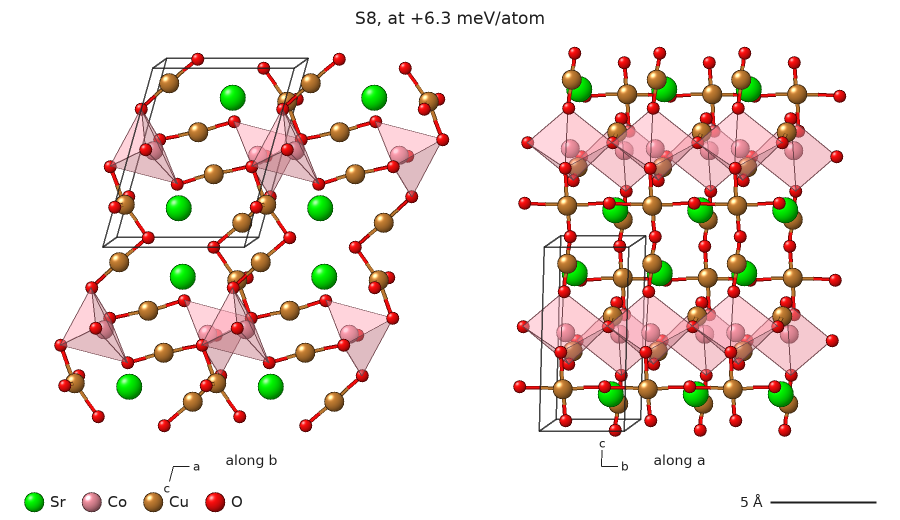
S8, at +6.3 meV/atom, seen along b (left) and along a (right), with its conventional cell outlined. Polyhedra are drawn round Co, and the bonds of Sr are left out.

S9, with 54 atoms in the cell that was calculated:
Pm; a 8.887, b 4.057, c 20.122, α 90.0, β 97.4, γ 90.0
Sr 1a 0.317 0.000 0.147
Sr 1b 0.021 0.500 0.215
Sr 1a 0.620 0.000 0.480
Sr 1b 0.345 0.500 0.557
Sr 1a 0.008 0.000 0.803
Sr 1b 0.735 0.500 0.878
Co 1b 0.594 0.500 0.064
Co 1b 0.909 0.500 0.387
Co 1b 0.586 0.500 0.371
Co 1a 0.440 0.000 0.973
Co 1b 0.301 0.500 0.754
Co 1a 0.766 0.000 0.988
Cu 1a 0.735 0.000 0.291
Cu 1a 0.392 0.000 0.304
Cu 1b 0.954 0.500 0.056
Cu 1a 0.737 0.000 0.142
Cu 1b 0.606 0.500 0.216
Cu 1b 0.249 0.500 0.034
Cu 1a 0.099 0.000 0.329
Cu 1a 0.057 0.000 0.609
Cu 1a 0.724 0.000 0.636
Cu 1b 0.275 0.500 0.393
Cu 1a 0.071 0.000 0.469
Cu 1b 0.904 0.500 0.531
Cu 1a 0.439 0.000 0.675
Cu 1a 0.076 0.000 0.967
Cu 1b 0.634 0.500 0.722
Cu 1a 0.451 0.000 0.829
Cu 1b 0.288 0.500 0.895
Cu 1b 0.918 0.500 0.684
O 1a 0.863 0.000 0.221
O 1b 0.475 0.500 0.139
O 1b 0.731 0.500 0.300
O 1a 0.618 0.000 0.058
O 1b 0.136 0.500 0.109
O 1a 0.207 0.000 0.252
O 1b 0.770 0.500 0.003
O 1a 0.254 0.000 0.024
O 1a 0.196 0.000 0.547
O 1b 0.767 0.500 0.455
O 1b 0.036 0.500 0.611
O 1a 0.948 0.000 0.388
O 1b 0.454 0.500 0.447
O 1a 0.531 0.000 0.593
O 1b 0.094 0.500 0.336
O 1a 0.582 0.000 0.354
O 1a 0.583 0.000 0.906
O 1b 0.162 0.500 0.817
O 1b 0.409 0.500 0.978
O 1a 0.322 0.000 0.749
O 1b 0.827 0.500 0.766
O 1a 0.898 0.000 0.911
O 1b 0.434 0.500 0.682
O 1a 0.924 0.000 0.677
Sr has 6 O at 2.42–2.67 Å; Co has 4 or 5 O at 1.88–2.23 Å; Cu has 2 or 4 O at 1.81–2.04 Å.
Volume 13.33 Å³/atom. Energy +6.3 meV/atom.
By those neighbours, the Sr polyhedra share edges with one another and form chains; the Co polyhedra share corners and edges with one another and form chains; the Cu polyhedra share corners and edges with one another and form chains. All the bonds between cations and anions together form a three-dimensional network.

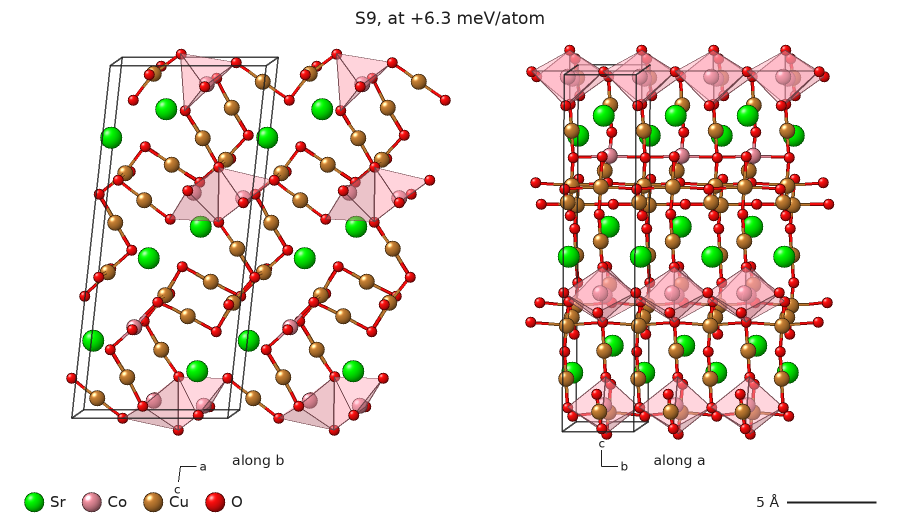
S9, at +6.3 meV/atom, seen along b (left) and along a (right), with its conventional cell outlined. Polyhedra are drawn round Co where four to nine neighbours enclose it, and the bonds of Sr are left out.

S10, with 54 atoms in the cell that was calculated:
P-1; a 5.713, b 5.755, c 22.324, α 92.0, β 91.6, γ 90.9
Sr 2i 0.974 0.527 0.748
Sr 2i 0.037 0.462 0.582
Sr 2i 0.970 0.532 0.084
Co 2i 0.357 0.145 0.749
Co 2i 0.671 0.856 0.577
Co 2i 0.349 0.151 0.084
Cu 2i 0.517 0.769 0.687
Cu 2i 0.228 0.951 0.523
Cu 2i 0.735 0.989 0.809
Cu 2i 0.496 0.226 0.642
Cu 2i 0.006 0.996 0.666
Cu 2i 0.503 0.498 0.833
Cu 1h 0.500 0.500 0.500
Cu 2i 0.509 0.772 0.024
Cu 2i 0.272 0.006 0.856
Cu 1a 0.000 0.000 0.000
O 2i 0.219 0.295 0.824
O 2i 0.807 0.714 0.655
O 2i 0.207 0.280 0.676
O 2i 0.881 0.778 0.512
O 2i 0.657 0.273 0.780
O 2i 0.783 0.152 0.614
O 2i 0.233 0.844 0.720
O 2i 0.378 0.702 0.557
O 2i 0.213 0.300 0.158
O 2i 0.799 0.716 0.990
O 2i 0.651 0.277 0.114
O 2i 0.776 0.150 0.946
Sr has 6 O at 2.42–2.59 Å; Co has 4 O at 1.92–2.08 Å; Cu has 2 to 4 O at 1.82–2.21 Å.
Volume 13.58 Å³/atom. Energy +6.8 meV/atom.
By those neighbours, the Sr polyhedra share edges with one another and form chains; no two Co share an anion; the Cu polyhedra share corners and edges with one another and form chains. All the bonds between cations and anions together form a three-dimensional network.

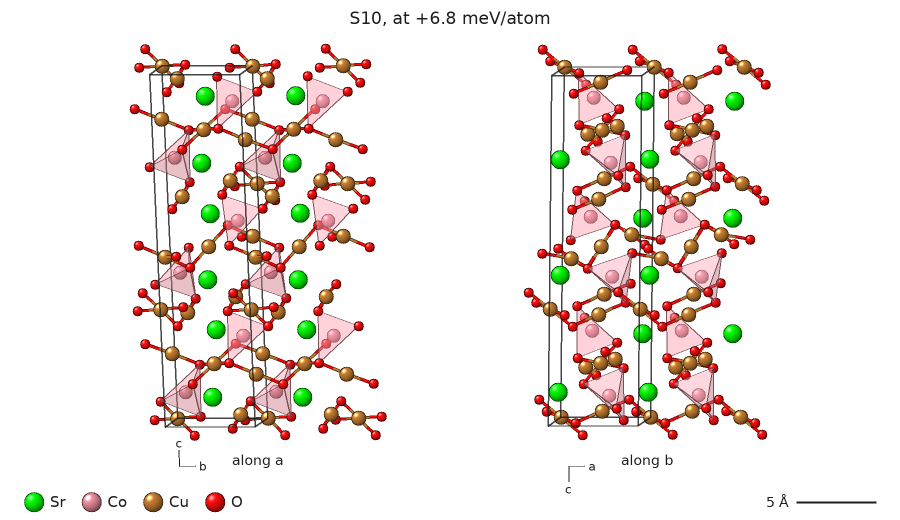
S10, at +6.8 meV/atom, seen along a (left) and along b (right), with its conventional cell outlined. Polyhedra are drawn round Co, and the bonds of Sr are left out.

S11, with 54 atoms in the cell that was calculated:
Pm; a 8.840, b 4.062, c 20.132, α 90.0, β 97.1, γ 90.0
Sr 1b 0.344 0.500 0.142
Sr 1a 0.049 0.000 0.209
Sr 1b 0.604 0.500 0.483
Sr 1a 0.322 0.000 0.558
Sr 1b 0.000 0.500 0.804
Sr 1a 0.727 0.000 0.883
Co 1b 0.746 0.500 0.301
Co 1a 0.620 0.000 0.065
Co 1b 0.079 0.500 0.317
Co 1a 0.903 0.000 0.388
Co 1a 0.571 0.000 0.374
Co 1b 0.426 0.500 0.678
Cu 1b 0.390 0.500 0.302
Cu 1a 0.982 0.000 0.052
Cu 1b 0.776 0.500 0.152
Cu 1a 0.617 0.000 0.219
Cu 1a 0.279 0.000 0.028
Cu 1b 0.038 0.500 0.610
Cu 1b 0.705 0.500 0.638
Cu 1a 0.261 0.000 0.393
Cu 1b 0.047 0.500 0.466
Cu 1a 0.889 0.000 0.532
Cu 1b 0.444 0.500 0.960
Cu 1a 0.274 0.000 0.751
Cu 1b 0.094 0.500 0.967
Cu 1a 0.617 0.000 0.726
Cu 1b 0.428 0.500 0.820
Cu 1a 0.293 0.000 0.892
Cu 1a 0.902 0.000 0.686
Cu 1b 0.800 0.500 0.998
O 1b 0.894 0.500 0.234
O 1a 0.499 0.000 0.139
O 1a 0.721 0.000 0.305
O 1b 0.666 0.500 0.067
O 1a 0.166 0.000 0.103
O 1b 0.216 0.500 0.244
O 1a 0.791 0.000 0.005
O 1b 0.284 0.500 0.018
O 1b 0.172 0.500 0.544
O 1a 0.756 0.000 0.455
O 1a 0.020 0.000 0.612
O 1b 0.926 0.500 0.384
O 1a 0.436 0.000 0.450
O 1b 0.511 0.500 0.594
O 1a 0.086 0.000 0.333
O 1b 0.567 0.500 0.359
O 1b 0.573 0.500 0.892
O 1a 0.150 0.000 0.819
O 1a 0.436 0.000 0.970
O 1b 0.282 0.500 0.745
O 1a 0.813 0.000 0.768
O 1b 0.905 0.500 0.918
O 1a 0.416 0.000 0.685
O 1b 0.906 0.500 0.679
Sr has 6 or 7 O at 2.42–2.90 Å; Co has 4 or 5 O at 1.93–2.19 Å; Cu has 2 or 4 O at 1.81–2.04 Å.
Volume 13.29 Å³/atom. Energy +7.1 meV/atom.
By those neighbours, the Sr polyhedra share edges with one another and form chains; the Co polyhedra share corners and edges with one another and form chains; the Cu polyhedra share corners and edges with one another and form isolated groups and chains. All the bonds between cations and anions together form a three-dimensional network.

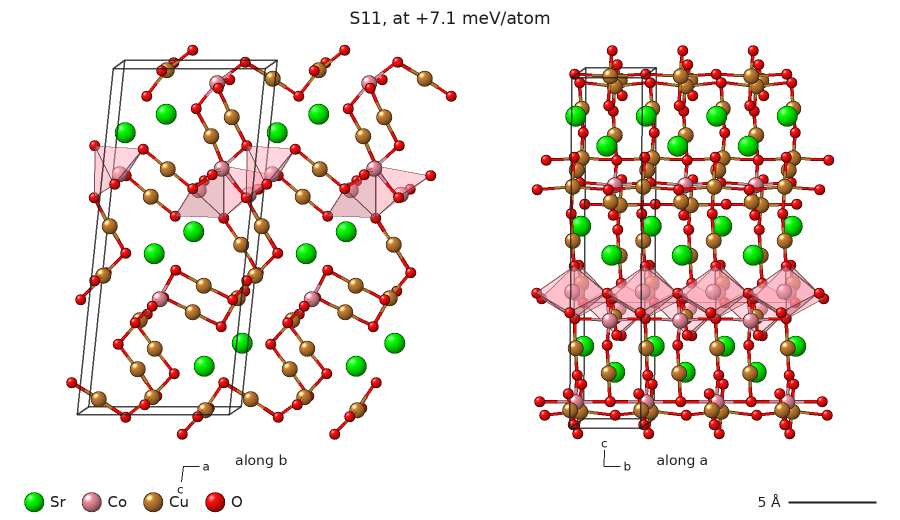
S11, at +7.1 meV/atom, seen along b (left) and along a (right), with its conventional cell outlined. Polyhedra are drawn round Co where four to nine neighbours enclose it, and the bonds of Sr are left out.

S12, with 54 atoms in the cell that was calculated:
Pm; a 8.870, b 4.059, c 20.104, α 90.0, β 97.7, γ 90.0
Sr 1a 0.011 0.000 0.803
Sr 1b 0.031 0.500 0.208
Sr 1a 0.326 0.000 0.142
Sr 1b 0.343 0.500 0.553
Sr 1a 0.616 0.000 0.478
Sr 1b 0.733 0.500 0.878
Co 1b 0.603 0.500 0.064
Co 1a 0.764 0.000 0.989
Co 1a 0.735 0.000 0.300
Co 1b 0.890 0.500 0.391
Co 1a 0.063 0.000 0.317
Co 1a 0.063 0.000 0.608
Cu 1a 0.431 0.000 0.964
Cu 1a 0.078 0.000 0.964
Cu 1b 0.961 0.500 0.050
Cu 1a 0.447 0.000 0.826
Cu 1b 0.599 0.500 0.219
Cu 1b 0.259 0.500 0.028
Cu 1a 0.373 0.000 0.300
Cu 1b 0.252 0.500 0.389
Cu 1a 0.755 0.000 0.151
Cu 1b 0.909 0.500 0.538
Cu 1b 0.548 0.500 0.365
Cu 1b 0.299 0.500 0.748
Cu 1a 0.722 0.000 0.635
Cu 1b 0.632 0.500 0.721
Cu 1a 0.052 0.000 0.465
Cu 1b 0.294 0.500 0.890
Cu 1b 0.920 0.500 0.685
Cu 1a 0.437 0.000 0.673
O 1a 0.580 0.000 0.905
O 1b 0.481 0.500 0.138
O 1b 0.704 0.500 0.306
O 1a 0.318 0.000 0.745
O 1b 0.145 0.500 0.102
O 1a 0.897 0.000 0.910
O 1b 0.772 0.500 0.001
O 1a 0.923 0.000 0.677
O 1a 0.877 0.000 0.233
O 1b 0.767 0.500 0.465
O 1b 0.049 0.500 0.616
O 1a 0.641 0.000 0.067
O 1b 0.436 0.500 0.442
O 1a 0.197 0.000 0.243
O 1b 0.069 0.500 0.333
O 1a 0.265 0.000 0.018
O 1a 0.190 0.000 0.540
O 1b 0.165 0.500 0.812
O 1b 0.420 0.500 0.973
O 1a 0.915 0.000 0.385
O 1b 0.825 0.500 0.766
O 1a 0.528 0.000 0.591
O 1b 0.431 0.500 0.680
O 1a 0.555 0.000 0.355
Sr has 6 O at 2.44–2.65 Å; Co has 4 or 5 O at 1.89–2.28 Å; Cu has 2 or 4 O at 1.80–2.04 Å.
Volume 13.28 Å³/atom. Energy +7.2 meV/atom.
By those neighbours, the Sr polyhedra share edges with one another and form chains; the Co polyhedra share corners and edges with one another and form chains; the Cu polyhedra share corners and edges with one another and form isolated groups and chains. All the bonds between cations and anions together form a three-dimensional network.

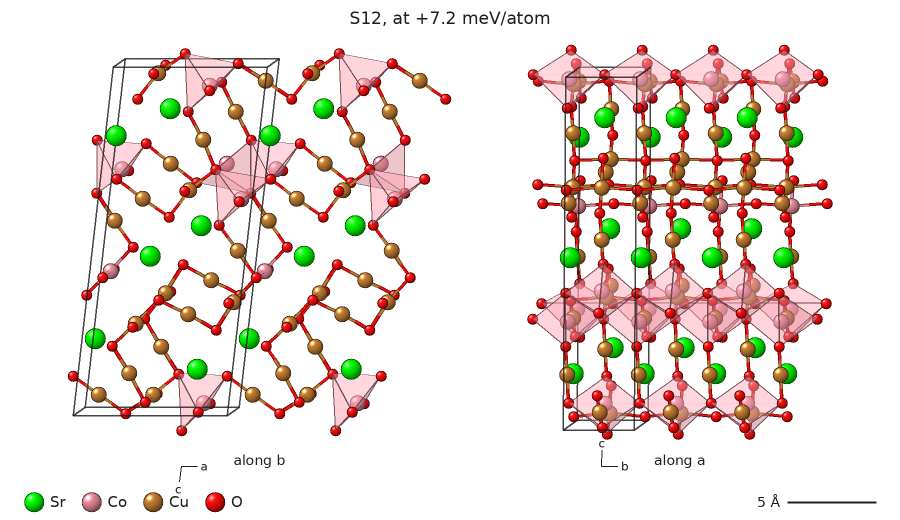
S12, at +7.2 meV/atom, seen along b (left) and along a (right), with its conventional cell outlined. Polyhedra are drawn round Co where four to nine neighbours enclose it, and the bonds of Sr are left out.

S13, with 36 atoms in the cell that was calculated:
Pm; a 8.773, b 4.074, c 14.125, α 90.0, β 107.9, γ 90.0
Sr 1b 0.641 0.500 0.780
Sr 1a 0.886 0.000 0.665
Sr 1b 0.094 0.500 0.301
Sr 1a 0.334 0.000 0.186
Co 1a 0.727 0.000 0.941
Co 1b 0.724 0.500 0.486
Co 1b 0.587 0.500 0.046
Co 1b 0.247 0.500 0.025
Cu 1b 0.146 0.500 0.592
Cu 1a 0.375 0.000 0.913
Cu 1b 0.464 0.500 0.548
Cu 1a 0.029 0.000 0.910
Cu 1b 0.205 0.500 0.803
Cu 1a 0.330 0.000 0.706
Cu 1a 0.834 0.000 0.374
Cu 1b 0.946 0.500 0.053
Cu 1a 0.512 0.000 0.417
Cu 1b 0.647 0.500 0.260
Cu 1a 0.780 0.000 0.164
Cu 1a 0.245 0.000 0.477
O 1b 0.042 0.500 0.688
O 1a 0.499 0.000 0.821
O 1a 0.161 0.000 0.588
O 1b 0.368 0.500 0.924
O 1a 0.824 0.000 0.826
O 1b 0.680 0.500 0.611
O 1a 0.234 0.000 0.998
O 1b 0.744 0.500 0.963
O 1b 0.472 0.500 0.148
O 1a 0.942 0.000 0.279
O 1a 0.618 0.000 0.046
O 1b 0.820 0.500 0.377
O 1a 0.297 0.000 0.355
O 1b 0.149 0.500 0.138
O 1a 0.733 0.000 0.476
O 1b 0.243 0.500 0.488
Sr has 6 O at 2.41–2.67 Å; Co has 4 or 5 O at 1.93–2.18 Å; Cu has 2 or 4 O at 1.80–2.04 Å.
Volume 13.35 Å³/atom. Energy +7.5 meV/atom.
By those neighbours, the Sr polyhedra share edges with one another and form chains; the Co polyhedra share corners and edges with one another and form chains; the Cu polyhedra share corners and edges with one another and form isolated groups and chains. All the bonds between cations and anions together form a three-dimensional network.

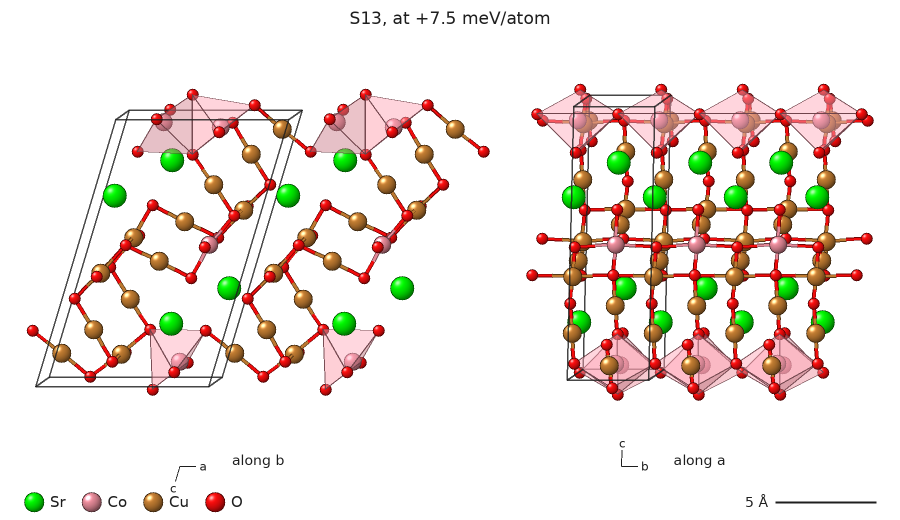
S13, at +7.5 meV/atom, seen along b (left) and along a (right), with its conventional cell outlined. Polyhedra are drawn round Co where four to nine neighbours enclose it, and the bonds of Sr are left out.

S14, with 36 atoms in the cell that was calculated:
Cm; a 13.634, b 8.114, c 9.622, α 90.0, β 116.7, γ 90.0
Sr 2a 0.539 0.000 0.181
Sr 4b 0.462 0.241 0.825
Sr 2a 0.038 0.000 0.182
Co 2a 0.916 0.000 0.466
Co 4b 0.590 0.759 0.529
Co 2a 0.097 0.000 0.769
Cu 2a 0.733 0.000 0.093
Cu 4b 0.263 0.247 0.905
Cu 2a 0.769 0.000 0.615
Cu 4b 0.257 0.253 0.398
Cu 4b 0.386 0.751 0.225
Cu 2a 0.395 0.000 0.456
Cu 2a 0.235 0.000 0.100
Cu 2a 0.239 0.000 0.596
Cu 2a 0.617 0.000 0.774
O 2a 0.916 0.000 0.668
O 4b 0.610 0.752 0.342
O 4b 0.405 0.244 0.437
O 2a 0.623 0.000 0.577
O 4b 0.408 0.754 0.041
O 2a 0.089 0.000 0.968
O 4b 0.617 0.246 0.759
O 2a 0.381 0.000 0.244
O 2a 0.386 0.000 0.649
O 2a 0.091 0.000 0.554
O 2a 0.587 0.000 0.957
O 2a 0.878 0.000 0.237
Sr has 6 O at 2.45–2.68 Å; Co has 5 O at 1.95–2.27 Å; Cu has 2 or 4 O at 1.81–2.05 Å.
Volume 13.21 Å³/atom. Energy +7.6 meV/atom.
By those neighbours, the Sr polyhedra share edges with one another and form chains; the Co polyhedra share corners and edges with one another and form chains; the Cu polyhedra share corners and edges with one another and form chains. All the bonds between cations and anions together form a three-dimensional network.

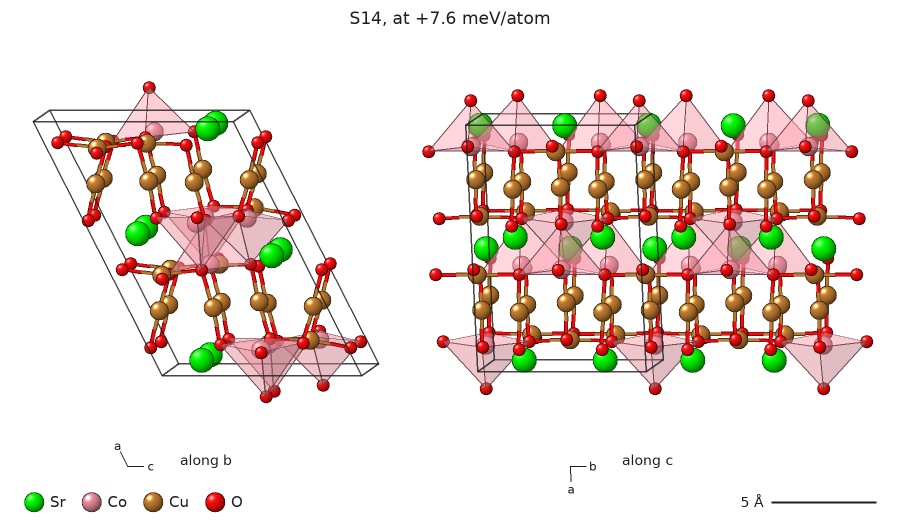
S14, at +7.6 meV/atom, seen along b (left) and along c (right), with its conventional cell outlined. Polyhedra are drawn round Co, and the bonds of Sr are left out.

S15, with 54 atoms in the cell that was calculated:
Pm; a 8.837, b 4.065, c 20.123, α 90.0, β 97.3, γ 90.0
Sr 1b 0.286 0.500 0.146
Sr 1a 0.009 0.000 0.223
Sr 1b 0.689 0.500 0.470
Sr 1a 0.412 0.000 0.547
Sr 1b 0.001 0.500 0.811
Sr 1a 0.704 0.000 0.877
Co 1a 0.561 0.000 0.060
Co 1b 0.120 0.500 0.344
Co 1b 0.442 0.500 0.657
Co 1b 0.406 0.500 0.970
Co 1a 0.279 0.000 0.733
Co 1b 0.734 0.500 0.986
Cu 1b 0.735 0.500 0.277
Cu 1b 0.399 0.500 0.303
Cu 1a 0.922 0.000 0.058
Cu 1b 0.723 0.500 0.133
Cu 1a 0.582 0.000 0.206
Cu 1a 0.219 0.000 0.034
Cu 1b 0.109 0.500 0.634
Cu 1a 0.973 0.000 0.419
Cu 1b 0.756 0.500 0.633
Cu 1a 0.310 0.000 0.391
Cu 1b 0.122 0.500 0.496
Cu 1a 0.971 0.000 0.561
Cu 1a 0.598 0.000 0.353
Cu 1b 0.045 0.500 0.969
Cu 1a 0.637 0.000 0.719
Cu 1b 0.429 0.500 0.820
Cu 1a 0.273 0.000 0.888
Cu 1a 0.935 0.000 0.698
O 1b 0.860 0.500 0.208
O 1a 0.438 0.000 0.134
O 1a 0.725 0.000 0.282
O 1b 0.585 0.500 0.054
O 1a 0.106 0.000 0.111
O 1b 0.202 0.500 0.260
O 1a 0.741 0.000 0.002
O 1b 0.226 0.500 0.025
O 1b 0.258 0.500 0.574
O 1a 0.840 0.000 0.484
O 1a 0.098 0.000 0.643
O 1b 0.989 0.500 0.417
O 1a 0.505 0.000 0.434
O 1b 0.575 0.500 0.579
O 1a 0.108 0.000 0.351
O 1b 0.600 0.500 0.345
O 1b 0.549 0.500 0.902
O 1a 0.157 0.000 0.807
O 1a 0.376 0.000 0.975
O 1b 0.318 0.500 0.735
O 1a 0.820 0.000 0.772
O 1b 0.869 0.500 0.912
O 1a 0.449 0.000 0.670
O 1b 0.942 0.500 0.687
Sr has 6 O at 2.42–2.70 Å; Co has 4 or 5 O at 1.92–2.27 Å; Cu has 2 or 4 O at 1.80–2.05 Å.
Volume 13.28 Å³/atom. Energy +7.6 meV/atom.
By those neighbours, the Sr polyhedra share edges with one another and form chains; the Co polyhedra share corners and edges with one another and form chains; the Cu polyhedra share corners and edges with one another and form isolated groups and chains. All the bonds between cations and anions together form a three-dimensional network.

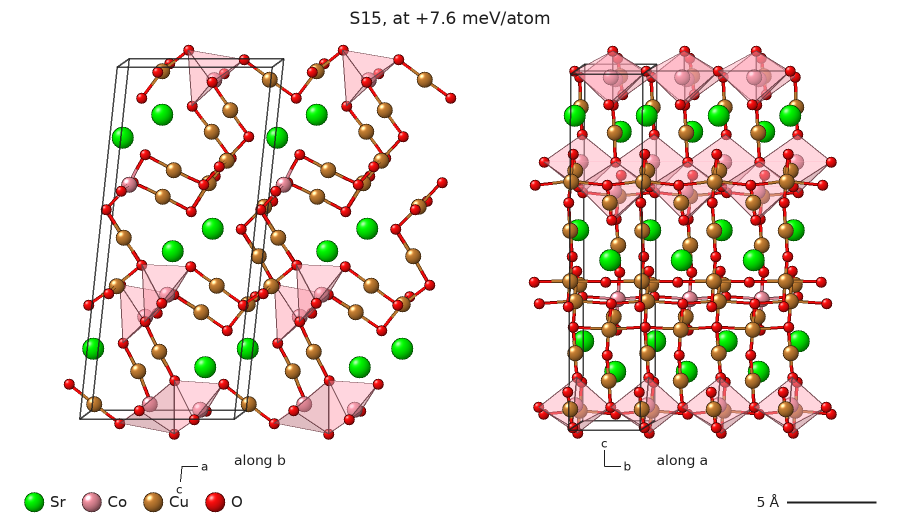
S15, at +7.6 meV/atom, seen along b (left) and along a (right), with its conventional cell outlined. Polyhedra are drawn round Co where four to nine neighbours enclose it, and the bonds of Sr are left out.

S17, with 36 atoms in the cell that was calculated:
Pm; a 6.803, b 4.056, c 17.308, α 90.0, β 96.4, γ 90.0
Sr 1b 0.992 0.500 0.588
Sr 1a 0.524 0.000 0.909
Sr 1b 0.490 0.500 0.084
Sr 1a 0.007 0.000 0.409
Co 1b 0.596 0.500 0.735
Co 1a 0.920 0.000 0.763
Co 1b 0.073 0.500 0.234
Co 1a 0.187 0.000 0.120
Cu 1b 0.427 0.500 0.547
Cu 1a 0.091 0.000 0.951
Cu 1b 0.194 0.500 0.800
Cu 1a 0.320 0.000 0.697
Cu 1a 0.665 0.000 0.612
Cu 1b 0.852 0.500 0.887
Cu 1a 0.420 0.000 0.273
Cu 1b 0.933 0.500 0.048
Cu 1a 0.575 0.000 0.452
Cu 1b 0.680 0.500 0.301
Cu 1a 0.773 0.000 0.196
Cu 1b 0.334 0.500 0.387
O 1b 0.459 0.500 0.828
O 1a 0.055 0.000 0.669
O 1a 0.599 0.000 0.717
O 1b 0.916 0.500 0.780
O 1a 0.800 0.000 0.519
O 1b 0.712 0.500 0.978
O 1a 0.870 0.000 0.879
O 1b 0.647 0.500 0.619
O 1b 0.944 0.500 0.330
O 1a 0.501 0.000 0.171
O 1a 0.046 0.000 0.216
O 1b 0.402 0.500 0.282
O 1a 0.317 0.000 0.018
O 1b 0.201 0.500 0.479
O 1a 0.355 0.000 0.379
O 1b 0.150 0.500 0.121
Sr has 6 O at 2.46–2.64 Å; Co has 5 O at 1.94–2.30 Å; Cu has 2 or 4 O at 1.81–2.04 Å.
Volume 13.19 Å³/atom. Energy +8.1 meV/atom.
By those neighbours, the Sr polyhedra share edges with one another and form chains; the Co polyhedra share corners and edges with one another and form chains; the Cu polyhedra share corners and edges with one another and form chains. All the bonds between cations and anions together form a three-dimensional network.

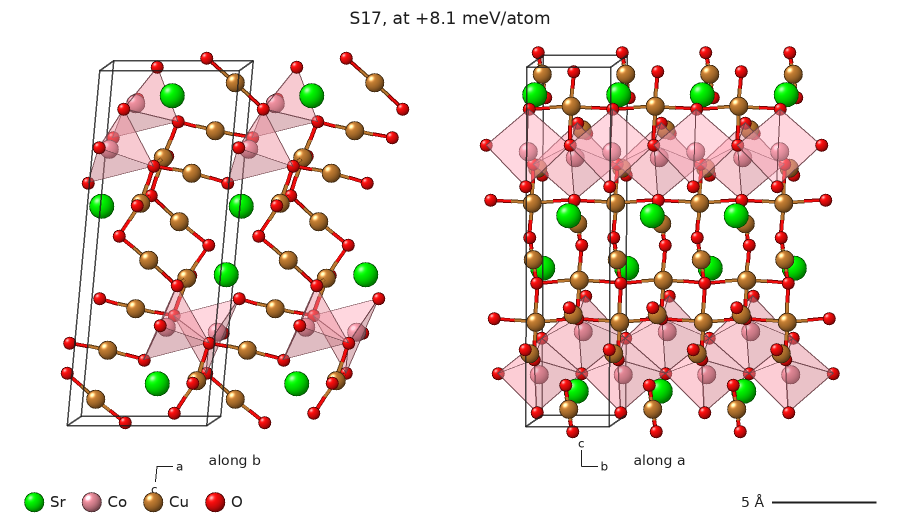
S17, at +8.1 meV/atom, seen along b (left) and along a (right), with its conventional cell outlined. Polyhedra are drawn round Co, and the bonds of Sr are left out.

S19, with 54 atoms in the cell that was calculated:
Pm; a 8.935, b 4.060, c 19.880, α 90.0, β 99.3, γ 90.0
Sr 1a 0.987 0.000 0.810
Sr 1b 0.029 0.500 0.212
Sr 1a 0.314 0.000 0.144
Sr 1b 0.367 0.500 0.546
Sr 1a 0.654 0.000 0.479
Sr 1b 0.699 0.500 0.876
Co 1b 0.574 0.500 0.063
Co 1a 0.732 0.000 0.988
Co 1a 0.763 0.000 0.297
Co 1b 0.918 0.500 0.395
Co 1a 0.103 0.000 0.628
Co 1b 0.260 0.500 0.729
Cu 1a 0.401 0.000 0.961
Cu 1a 0.047 0.000 0.968
Cu 1b 0.938 0.500 0.051
Cu 1a 0.415 0.000 0.815
Cu 1b 0.604 0.500 0.219
Cu 1b 0.235 0.500 0.027
Cu 1a 0.395 0.000 0.304
Cu 1b 0.287 0.500 0.387
Cu 1a 0.737 0.000 0.144
Cu 1b 0.949 0.500 0.551
Cu 1b 0.582 0.500 0.362
Cu 1a 0.099 0.000 0.329
Cu 1a 0.734 0.000 0.637
Cu 1b 0.626 0.500 0.718
Cu 1a 0.074 0.000 0.473
Cu 1b 0.273 0.500 0.883
Cu 1b 0.924 0.500 0.694
Cu 1a 0.440 0.000 0.664
O 1a 0.543 0.000 0.899
O 1b 0.465 0.500 0.141
O 1b 0.735 0.500 0.304
O 1a 0.297 0.000 0.728
O 1b 0.127 0.500 0.102
O 1a 0.864 0.000 0.913
O 1b 0.744 0.500 0.002
O 1a 0.929 0.000 0.685
O 1a 0.876 0.000 0.221
O 1b 0.811 0.500 0.473
O 1b 0.079 0.500 0.636
O 1a 0.603 0.000 0.062
O 1b 0.475 0.500 0.439
O 1a 0.207 0.000 0.252
O 1b 0.094 0.500 0.338
O 1a 0.242 0.000 0.017
O 1a 0.211 0.000 0.552
O 1b 0.143 0.500 0.803
O 1b 0.390 0.500 0.970
O 1a 0.946 0.000 0.388
O 1b 0.813 0.500 0.770
O 1a 0.545 0.000 0.586
O 1b 0.432 0.500 0.671
O 1a 0.588 0.000 0.353
Sr has 6 O at 2.44–2.67 Å; Co has 4 or 5 O at 1.93–2.27 Å; Cu has 2 or 4 O at 1.81–2.04 Å.
Volume 13.18 Å³/atom. Energy +8.7 meV/atom.
By those neighbours, the Sr polyhedra share edges with one another and form chains; the Co polyhedra share corners and edges with one another and form chains; the Cu polyhedra share corners and edges with one another and form isolated groups and chains. All the bonds between cations and anions together form a three-dimensional network.

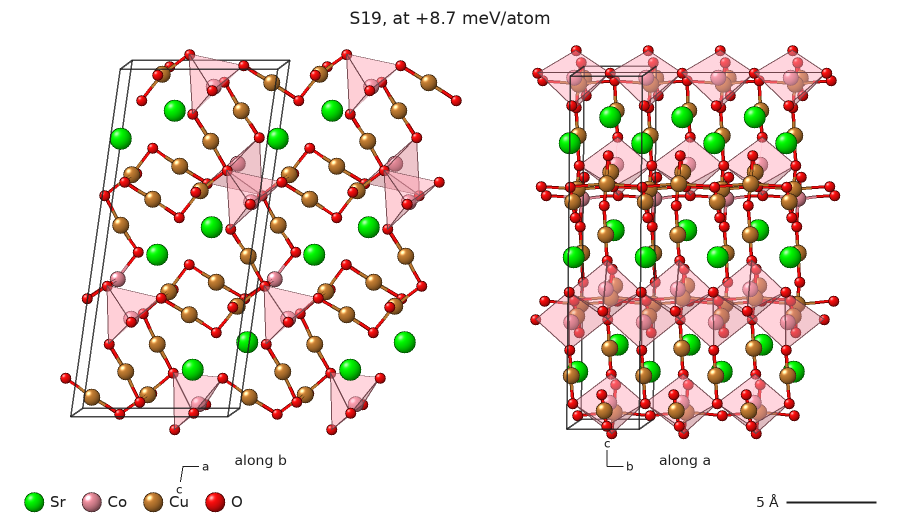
S19, at +8.7 meV/atom, seen along b (left) and along a (right), with its conventional cell outlined. Polyhedra are drawn round Co where four to nine neighbours enclose it, and the bonds of Sr are left out.

S73, with 18 atoms in the cell that was calculated:
P1; a 6.256, b 6.477, c 6.478, α 89.2, β 89.7, γ 89.7
Sr 0.598 0.741 0.014
Sr 0.098 0.379 0.364
Co 0.628 0.207 0.231
Co 0.129 0.604 0.836
Cu 0.371 0.210 0.830
Cu 0.374 0.911 0.521
Cu 0.872 0.892 0.540
Cu 0.573 0.562 0.503
Cu 0.871 0.206 0.834
Cu 0.073 0.870 0.192
O 0.119 0.321 0.738
O 0.375 0.113 0.324
O 0.619 0.115 0.946
O 0.220 0.641 0.102
O 0.876 0.702 0.749
O 0.882 0.058 0.307
O 0.719 0.472 0.273
O 0.386 0.681 0.691
Sr has 5 O at 2.45–2.52 Å; Co has 4 O at 1.79–1.95 Å; Cu has 2 O at 1.82–1.86 Å.
Volume 14.58 Å³/atom. Energy +15.0 meV/atom.
By those neighbours, the Sr polyhedra share corners with one another and form chains; no two Co share an anion; the Cu polyhedra share corners with one another and form isolated groups and chains. All the bonds between cations and anions together form a three-dimensional network.

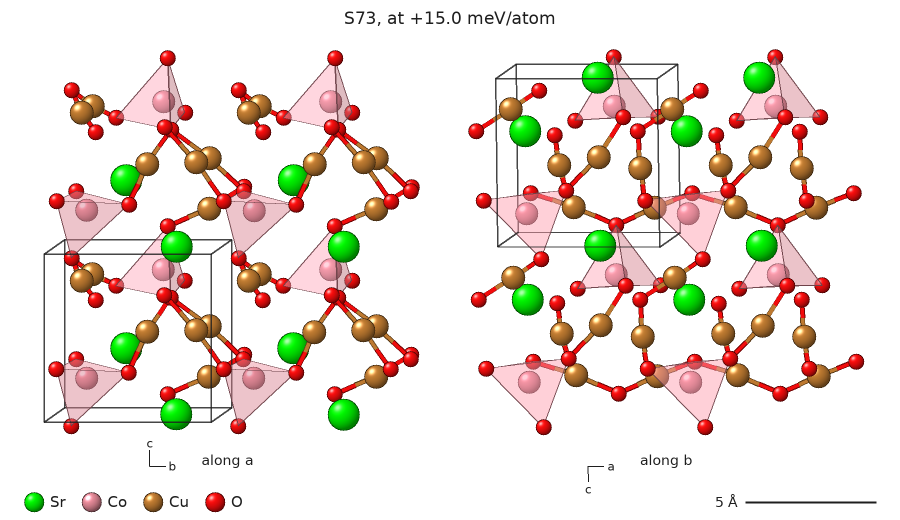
S73, at +15.0 meV/atom, seen along a (left) and along b (right), with its conventional cell outlined. Polyhedra are drawn round Co, and the bonds of Sr are left out.

S134, with 36 atoms in the cell that was calculated:
P1; a 6.266, b 6.390, c 13.143, α 89.2, β 90.0, γ 90.0
Sr 0.589 0.746 0.006
Sr 0.023 0.389 0.690
Sr 0.671 0.745 0.505
Sr 0.238 0.388 0.190
Co 0.682 0.199 0.112
Co 0.119 0.611 0.918
Co 0.579 0.199 0.613
Co 0.142 0.611 0.418
Cu 0.347 0.201 0.418
Cu 0.421 0.882 0.266
Cu 0.840 0.882 0.767
Cu 0.748 0.584 0.251
Cu 0.914 0.201 0.918
Cu 0.165 0.897 0.593
Cu 0.411 0.224 0.913
Cu 0.332 0.947 0.764
Cu 0.929 0.947 0.264
Cu 0.512 0.584 0.751
Cu 0.850 0.223 0.414
Cu 0.095 0.897 0.093
O 0.155 0.326 0.867
O 0.445 0.053 0.156
O 0.603 0.121 0.472
O 0.059 0.647 0.549
O 0.863 0.681 0.866
O 0.816 0.053 0.656
O 0.618 0.474 0.140
O 0.397 0.681 0.366
O 0.106 0.325 0.367
O 0.300 0.126 0.651
O 0.658 0.121 0.971
O 0.202 0.647 0.049
O 0.893 0.724 0.352
O 0.961 0.126 0.151
O 0.642 0.474 0.640
O 0.368 0.724 0.852
Sr has 5 or 6 O at 2.45–2.94 Å (uncounted ones from 2.95); Co has 4 O at 1.79–1.96 Å; Cu has 2 O at 1.82–1.87 Å; Cu–Cu contacts of 2.50 Å.
Volume 14.62 Å³/atom. Energy +20.2 meV/atom.
By those neighbours, the Sr polyhedra share corners and edges with one another and form isolated groups and chains; no two Co share an anion; the Cu polyhedra share corners with one another and form isolated groups and chains. All the bonds between cations and anions together form a three-dimensional network.

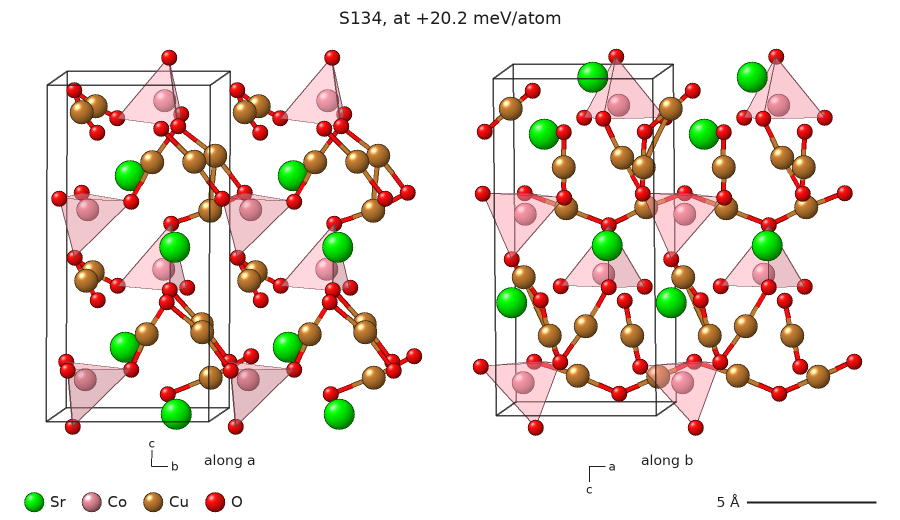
S134, at +20.2 meV/atom, seen along a (left) and along b (right), with its conventional cell outlined. Polyhedra are drawn round Co, and the bonds of Sr are left out.

S185, with 18 atoms in the cell that was calculated:
P1; a 6.249, b 6.483, c 6.522, α 89.0, β 89.7, γ 88.2
Sr 0.724 0.233 0.974
Sr 0.081 0.622 0.646
Co 0.613 0.785 0.782
Co 0.166 0.376 0.183
Cu 0.367 0.775 0.176
Cu 0.410 0.074 0.443
Cu 0.889 0.093 0.496
Cu 0.582 0.424 0.472
Cu 0.866 0.765 0.177
Cu 0.230 0.113 0.793
O 0.123 0.660 0.273
O 0.360 0.890 0.662
O 0.614 0.866 0.064
O 0.118 0.348 0.903
O 0.923 0.276 0.291
O 0.859 0.937 0.726
O 0.692 0.523 0.711
O 0.446 0.294 0.258
Sr has 5 or 6 O at 2.43–2.64 Å; Co has 4 O at 1.81–1.95 Å; Cu has 2 O at 1.79–1.88 Å.
Volume 14.67 Å³/atom. Energy +22.6 meV/atom.
By those neighbours, the Sr polyhedra share corners and edges with one another and form chains; no two Co share an anion; the Cu polyhedra share corners with one another and form isolated groups and chains. All the bonds between cations and anions together form a three-dimensional network.

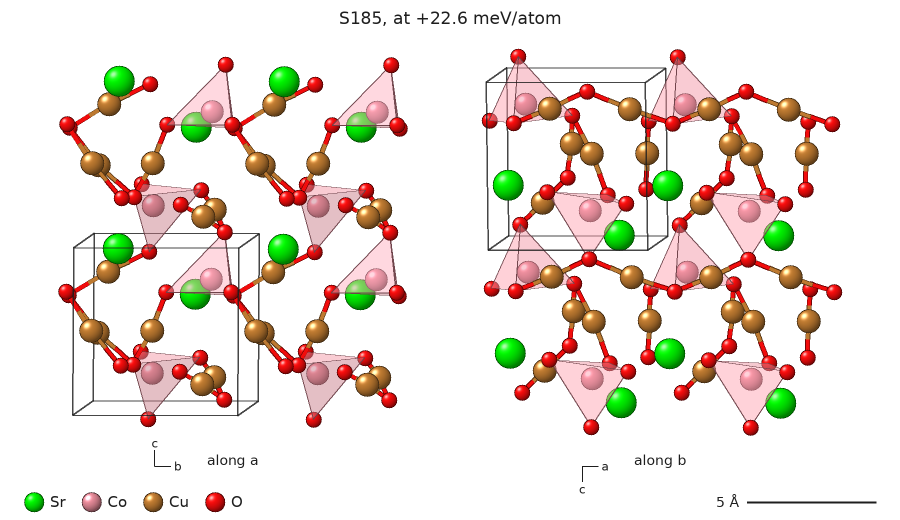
S185, at +22.6 meV/atom, seen along a (left) and along b (right), with its conventional cell outlined. Polyhedra are drawn round Co, and the bonds of Sr are left out.

The lowest state's formation energy from the elements is -1.266 eV per atom. It lies at +97.7 meV/atom against the lowest mixture of the competing phases that were tried. At 0 K in this potential, SrCoCu3O4 is unstable against decomposition into CoCuO2 and SrCu2O2. In this potential, at 100, 200, 300, 450, 600, 750 and 900 K SrCoCu3O4 is unstable, and would split into CoCuO2 and SrCu2O2.
